# Local structure and the atoms' vibrations: Ga3CoCl6, polymorph S1

The nominal charges in Ga3CoCl6 are Ga +1, Co +3 and Cl -1.

The phonons here are calculated in the learned interatomic potential that was used for the structure search.

Total scattering and X-ray absorption fine structure see distances between atoms, blurred by vibration. Neighbours tend to move together, so the blur is less than their separate motions would give. For two atoms joined by the unit vector d, the mean square relative displacement is σ² = d·U₁·d + d·U₂·d − 2⟨(d·u₁)(d·u₂)⟩, where U is an atom's own mean square displacement and the last term is summed over all the phonons with their phases.

## Polymorph S1

The phonons are the learned potential's, from a supercell of 1950 atoms and a mesh of 12×12×12 wave vectors. Distances are those of its static structure, with no thermal expansion.

### Near contacts

Each row is a set of contacts that symmetry makes equal, in the first shell of its two elements. Two elements are listed if their shortest distance is within 1.25 times the larger of their nearest-neighbour distances. A shell ends at the widest gap in their distances that begins within 1.35 times the shortest. σ² is in Å². The last column is the share of the two atoms' separate motion at 300 K that their moving together removes.

| Pair | Length (Å) | In the primitive cell | σ² at 20 K | σ² at 100 K | σ² at 200 K | σ² at 300 K | σ² at 450 K | σ² at 600 K | Correlation |
| --- | --- | --- | --- | --- | --- | --- | --- | --- | --- |
| Co–Cl | 2.341 | 3 | 0.0029 | 0.0031 | 0.0041 | 0.0055 | 0.0078 | 0.0102 | 64% |
| Ga–Cl | 2.270 | 3 | 0.0024 | 0.0025 | 0.0031 | 0.0040 | 0.0055 | 0.0072 | 80% |
| Ga–Cl | 2.314 | 3 | 0.0027 | 0.0029 | 0.0038 | 0.0050 | 0.0070 | 0.0091 | 76% |
| Ga–Cl | 2.390 | 3 | 0.0032 | 0.0036 | 0.0051 | 0.0069 | 0.0099 | 0.0130 | 68% |
| Ga–Co | 2.300 | 3 | 0.0018 | 0.0020 | 0.0026 | 0.0034 | 0.0047 | 0.0061 | 76% |

Where a shell is narrow, a measurement sees its thermal σ² and the static variance of its lengths added together. By kind, and split at any gap of over 0.2 Å, these are:

| Pair | Contacts in the primitive cell | Mean length (Å) | Static variance (Å²) | Thermal σ² at 20 K (Å²) | At 300 K | Range of lengths (Å) | Range of σ² at 300 K |
| --- | --- | --- | --- | --- | --- | --- | --- |
| Co–Cl | 3 | 2.341 | 0.0000 | 0.0029 | 0.0055 | 2.341 to 2.341 | 0.0055 to 0.0055 |
| Ga–Cl | 9 | 2.325 | 0.0025 | 0.0027 | 0.0053 | 2.270 to 2.390 | 0.0040 to 0.0069 |
| Ga–Co | 3 | 2.300 | 0.0000 | 0.0018 | 0.0034 | 2.300 to 2.300 | 0.0034 to 0.0034 |

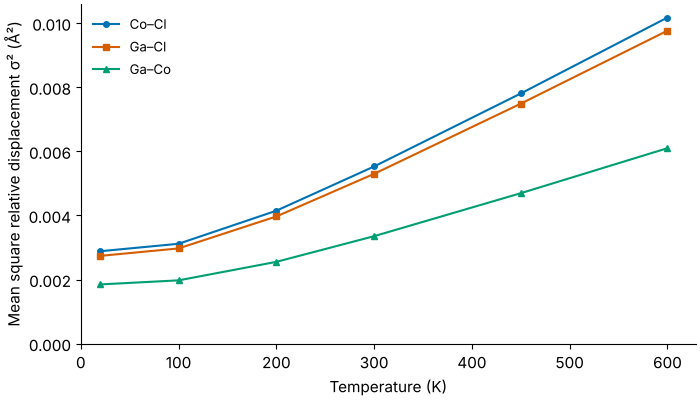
The mean σ² of each kind of near contact in S1. A stiff bond has a small value that rises slowly.

### Pair distribution

Every pair within 13.5 Å adds a Gaussian of variance σ² at its distance. With ρᵢⱼ(r) the pairs of two elements per Å and per atom, each counted from both of its atoms, ρ the atoms per Å³ and w an element's weight, G(r) = Σ wᵢ·wⱼ·ρᵢⱼ(r)/(⟨w⟩²·r) − 4πr·ρ. Here ρ = 1/21.210. For X-rays w is taken as the atomic number, and for neutrons it is the natural element's scattering length in pymatgen's table. At 300 K, in 1/Å²:

| r (Å) | X-rays | neutrons |
| --- | --- | --- |
| 1.20 | −0.71 | −0.71 |
| 1.30 | −0.77 | −0.77 |
| 1.40 | −0.83 | −0.83 |
| 1.50 | −0.89 | −0.89 |
| 1.60 | −0.95 | −0.95 |
| 1.70 | −1.01 | −1.01 |
| 1.80 | −1.07 | −1.07 |
| 1.90 | −1.13 | −1.13 |
| 2.00 | −1.18 | −1.18 |
| 2.10 | −1.16 | −1.17 |
| 2.20 | 1.18 | 0.40 |
| 2.30 | 6.68 | 3.32 |
| 2.40 | 2.35 | 1.18 |
| 2.50 | −0.79 | −0.89 |
| 2.60 | −1.49 | −1.49 |
| 2.70 | −1.60 | −1.60 |
| 2.80 | −1.66 | −1.66 |
| 2.90 | −1.69 | −1.69 |
| 3.00 | −1.46 | −1.54 |
| 3.10 | −0.46 | −0.69 |
| 3.20 | 0.93 | 1.06 |
| 3.30 | 1.55 | 2.97 |
| 3.40 | 1.23 | 3.58 |
| 3.50 | 0.57 | 2.75 |
| 3.60 | 0.61 | 1.90 |
| 3.70 | 0.59 | 1.05 |
| 3.80 | 0.21 | 0.25 |
| 3.90 | 0.72 | −0.04 |
| 4.00 | 1.11 | −0.19 |
| 4.10 | 0.38 | −0.38 |
| 4.20 | 0.10 | −0.34 |
| 4.30 | −0.18 | −0.52 |
| 4.40 | −0.65 | −0.88 |
| 4.50 | −0.79 | −0.86 |
| 4.60 | −0.53 | −0.36 |
| 4.70 | −0.63 | −0.30 |
| 4.80 | −0.82 | −0.56 |
| 4.90 | −0.98 | −0.79 |
| 5.00 | −1.60 | −1.32 |
| 5.10 | −2.11 | −1.76 |
| 5.20 | −1.93 | −1.52 |
| 5.30 | −1.04 | −0.52 |
| 5.40 | −0.18 | 0.40 |
| 5.50 | −0.41 | 0.11 |
| 5.60 | −1.14 | −0.71 |
| 5.70 | −1.00 | −0.71 |
| 5.80 | 0.24 | 0.10 |
| 5.90 | 1.88 | 1.20 |
| 6.00 | 3.10 | 2.33 |
| 6.10 | 3.46 | 2.83 |
| 6.20 | 2.08 | 1.92 |
| 6.30 | 0.40 | 0.73 |
| 6.40 | −0.11 | 0.38 |
| 6.50 | 0.27 | 0.51 |
| 6.60 | 0.93 | 0.55 |
| 6.70 | 1.17 | 0.16 |
| 6.80 | 0.48 | −0.63 |
| 6.90 | −0.56 | −1.22 |
| 7.00 | −0.94 | −1.21 |
| 7.10 | −0.94 | −0.97 |
| 7.20 | −1.10 | −0.93 |
| 7.30 | −1.10 | −0.79 |
| 7.40 | −0.52 | −0.17 |
| 7.50 | 0.56 | 0.78 |
| 7.60 | 1.59 | 1.36 |
| 7.70 | 1.81 | 1.07 |
| 7.80 | 0.80 | 0.16 |
| 7.90 | −0.38 | −0.38 |
| 8.00 | −0.75 | −0.29 |

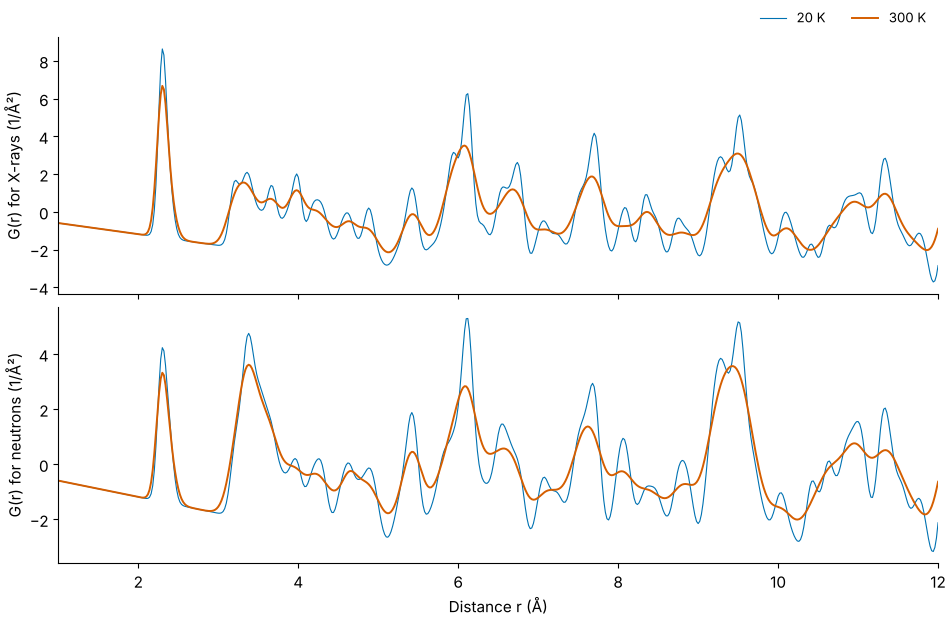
The reduced pair distribution function of S1 at 20 and 300 K, weighted for X-rays and for neutrons. The peaks' widths come from harmonic vibration alone, with no instrument's blur.

### Kinetic energies and isotopes

An atom's kinetic energy K is half of its share of every mode's energy, and its mean force constant is its mass times its mean square angular frequency. K exceeds the classical 3kT/2 by an amount that, when hot, goes as the force constant over the mass, so among one element's sites the stiffest draws the heavy isotopes most. Modes too soft to count elsewhere are given their classical energy here. For a nominal isotope one unit heavier than the element's mean mass m, whether or not it has one, ln β = (K/kT − 3/2)/(m + 1), to first order in the mass. For the first site below at 300 K that is (41.842/25.852 − 1.5)/(35.45 + 1) = 3.25×10⁻³. Between two phases at equilibrium the difference of their 1000 ln β is the vibrational part of the fractionation, per thousand. In the heaviest elements the nucleus's size matters more.

| Element | Atoms | Nearest neighbour (Å) | K at 20 K (meV) | K at 300 K | K at 600 K | Force constant (N/m) | 1000 ln β at 300 K | At 600 K |
| --- | --- | --- | --- | --- | --- | --- | --- | --- |
| Cl | 3 | 2.314 | 17.559 | 41.842 | 79.116 | 88 | 3.25 | 0.83 |
| Cl | 3 | 2.270 | 18.499 | 42.195 | 79.301 | 99 | 3.63 | 0.93 |
| Co | 1 | 2.300 | 23.288 | 43.854 | 80.159 | 245 | 3.28 | 0.84 |
| Ga | 3 | 2.270 | 15.811 | 41.492 | 78.942 | 154 | 1.48 | 0.38 |

## Limits

The motion is harmonic, so the peaks are symmetric. These values have no error bar of their own. No separate long-range electric term is added to the phonons, so the splitting of longitudinal from transverse optical modes is missing at Γ and rough near it.
